# The vibrations of Ra2HoIn2I13

The nominal charges in Ra2HoIn2I13 are Ra +2, Ho +3, In +3 and I -1. These are the harmonic vibrations of its low states, in the open learned potential PET-MAD (pet-mad-s v1.6.0), an open potential that learned r²SCAN.

## S1, at 0.0 meV/atom

Harmonic phonons, in a supercell of 36 atoms: the mean frequency is 2.05 THz and the highest 6.29 THz.
At the few wave vectors tested for instability, no mode lies below 0.3i THz.
The zero-point energy is 12.8 meV/atom. The vibrational free energy is -105.9 meV/atom at 300 K and -574.8 at 900 K, with entropies of 7.14 and 10.42 k per atom.

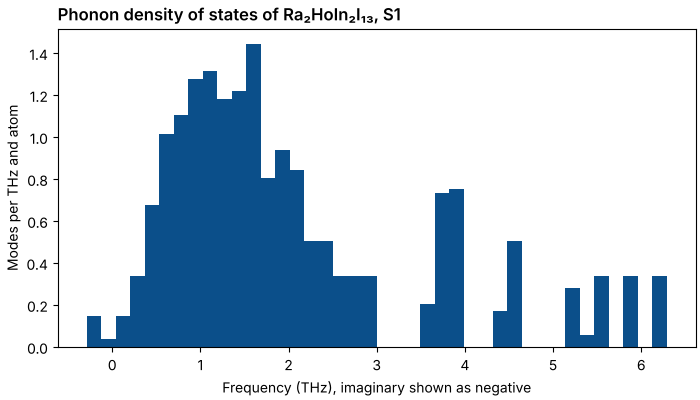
The harmonic phonon density of states of S1, from a supercell of 36 atoms in the learned potential. The mean frequency is 2.05 THz and the highest 6.29 THz.
